# The orderings of SrMnAg2I8 on framework F1

The nominal charges in SrMnAg2I8 are Sr +2, Mn +4, Ag +1 and I -1. This lists ways in which its elements can be arranged on one framework, each relaxed, atoms and cell together. These energies come from a learned interatomic potential, not from DFT, and are for static structures at zero pressure.

Framework F1 was taken from state S1. In its cell of 48 atoms, Mn and Ag share sites, which gives 495 arrangements. With the shared sites taken as alike it has space group P21, and 4 symmetry operations map the cell on itself. Symmetry leaves 129 distinct ones, and all were relaxed. In 51 the atoms left the framework as they relaxed.

The mean cell, in Å and degrees: a 8.851, b 12.054, c 17.932, α 79.6, β 90.2, γ 111.6
Its other atoms, in fractional coordinates:
Sr 0.479 0.277 0.265
Sr 0.215 0.251 0.928
Sr 0.980 0.280 0.262
Sr 0.716 0.252 0.928
I 0.580 0.484 0.942
I 0.287 0.394 0.131
I 0.438 0.751 0.530
I 0.403 0.129 0.063
I 0.300 0.417 0.349
I 0.393 0.110 0.442
I 0.782 0.717 0.396
I 0.107 0.038 0.250
I 0.546 0.427 0.556
I 0.140 0.111 0.639
I 0.695 0.778 0.666
I 0.685 0.734 0.204
I 0.296 0.417 0.748
I 0.394 0.109 0.845
I 0.466 0.797 0.990
I 0.569 0.808 0.800
I 0.083 0.485 0.942
I 0.784 0.395 0.130
I 0.941 0.753 0.530
I 0.904 0.132 0.062
I 0.802 0.419 0.347
I 0.890 0.104 0.441
I 0.284 0.718 0.397
I 0.614 0.039 0.251
I 0.044 0.422 0.554
I 0.634 0.106 0.639
I 0.194 0.778 0.667
I 0.185 0.733 0.204
I 0.795 0.414 0.746
I 0.894 0.108 0.845
I 0.965 0.794 0.990
I 0.068 0.808 0.799
The shared sites:
1 0.236 0.301 0.506
2 0.455 0.238 0.688
3 0.383 0.633 0.140
4 0.764 0.893 0.054
5 0.813 0.951 0.344
6 0.362 0.574 0.844
7 0.729 0.297 0.507
8 0.947 0.233 0.688
9 0.881 0.633 0.142
10 0.259 0.890 0.055
11 0.302 0.949 0.348
12 0.858 0.572 0.843

Each line gives the elements on the shared sites in that order, the space group before relaxing if it isn't P1, the number of arrangements that symmetry makes the same as this one, the relaxed volume in Å³/atom, and the energy in meV per atom above the lowest state of SrMnAg2I8 that the search found. These are the 100 lowest of the 129, in no order.

Ag Ag Mn Ag Mn Ag Ag Ag Ag Ag Mn Mn, ×4, 37.92, +41.6, left the framework
Ag Ag Ag Ag Mn Ag Mn Mn Ag Ag Ag Mn, ×4, 36.07, +25.6, left the framework
Mn Ag Ag Ag Mn Ag Ag Ag Ag Mn Mn Ag, ×4, 37.03, +49.3, left the framework
Ag Mn Mn Mn Ag Ag Ag Ag Ag Ag Ag Mn, ×4, 36.85, +42.3, left the framework
Mn Ag Mn Ag Ag Ag Ag Mn Ag Mn Ag Ag, ×4, 36.55, +25.4
Ag Mn Ag Ag Ag Ag Ag Mn Mn Mn Ag Ag, ×4, 36.57, +27.0
Ag Ag Ag Mn Ag Mn Mn Mn Ag Ag Ag Ag, ×4, 36.42, +30.4
Ag Mn Ag Ag Ag Mn Ag Mn Ag Ag Mn Ag, ×4, 36.14, +36.9
Mn Mn Ag Ag Mn Ag Mn Ag Ag Ag Ag Ag, ×4, 35.76, +19.5
Ag Mn Mn Ag Ag Ag Mn Ag Mn Ag Ag Ag, ×4, 36.58, +26.2
Ag Ag Ag Mn Ag Ag Ag Mn Ag Mn Ag Mn, ×4, 36.80, +49.4
Ag Mn Mn Ag Ag Ag Ag Ag Ag Mn Ag Mn, ×4, 36.91, +45.0, left the framework
Ag Ag Mn Ag Ag Mn Ag Mn Ag Ag Mn Ag, ×4, 36.48, +49.2
Ag Ag Mn Ag Ag Ag Mn Mn Ag Ag Ag Mn, ×4, 36.26, +29.4
Mn Ag Ag Ag Ag Ag Ag Mn Mn Ag Ag Mn, ×4, 36.30, +30.1
Ag Mn Ag Mn Ag Mn Ag Ag Ag Ag Mn Ag, ×4, 36.49, +47.3
Ag Ag Ag Mn Ag Ag Mn Ag Mn Mn Ag Ag, ×4, 37.12, +37.7, left the framework
Ag Mn Mn Ag Ag Ag Ag Mn Ag Ag Ag Mn, ×4, 36.26, +35.4
Mn Mn Ag Ag Ag Ag Ag Mn Ag Mn Ag Ag, ×4, 36.22, +11.6
Ag Mn Ag Ag Ag Mn Ag Ag Ag Mn Mn Ag, ×4, 36.53, +47.9
Mn Mn Mn Ag Mn Ag Ag Ag Ag Ag Ag Ag, ×4, 36.33, +31.0
Ag Ag Ag Mn Ag Mn Mn Ag Ag Mn Ag Ag, ×4, 36.72, +48.4
Ag Mn Ag Ag Ag Ag Ag Ag Mn Mn Ag Mn, ×4, 36.81, +46.9
Ag Ag Mn Mn Mn Ag Ag Mn Ag Ag Ag Ag, ×4, 36.83, +40.5, left the framework
Ag Ag Ag Ag Mn Mn Ag Ag Ag Ag Mn Mn, P21, ×1, 38.66, +47.4, left the framework
Mn Ag Ag Ag Mn Ag Ag Mn Ag Ag Ag Mn, ×4, 35.96, +25.4, left the framework
Ag Ag Mn Ag Ag Ag Ag Mn Mn Ag Ag Mn, ×4, 36.44, +44.9
Ag Ag Ag Ag Mn Ag Mn Ag Ag Mn Mn Ag, ×4, 37.32, +48.5, left the framework
Ag Ag Mn Ag Mn Ag Ag Mn Ag Mn Ag Ag, ×4, 36.78, +39.4, left the framework
Ag Mn Ag Mn Ag Ag Ag Ag Mn Ag Ag Mn, ×4, 36.86, +42.2, left the framework
Ag Ag Mn Ag Ag Ag Mn Mn Ag Mn Ag Ag, ×4, 36.57, +21.1, left the framework
Ag Mn Ag Mn Mn Ag Ag Ag Ag Mn Ag Ag, ×4, 36.75, +43.9
Ag Ag Ag Ag Mn Ag Ag Ag Mn Ag Mn Mn, ×4, 38.04, +41.9, left the framework
Mn Ag Ag Ag Ag Ag Mn Mn Ag Ag Ag Mn, ×4, 35.74, +16.8
Mn Ag Ag Mn Ag Mn Ag Mn Ag Ag Ag Ag, ×4, 36.32, +30.8
Ag Mn Mn Ag Ag Ag Ag Mn Ag Mn Ag Ag, ×4, 36.56, +26.8
Ag Mn Mn Ag Mn Ag Mn Ag Ag Ag Ag Ag, ×4, 36.32, +31.0
Ag Mn Ag Mn Mn Ag Ag Mn Ag Ag Ag Ag, ×4, 36.57, +27.9
Ag Ag Ag Ag Mn Ag Mn Mn Ag Ag Mn Ag, ×4, 35.61, +33.5
Mn Ag Mn Ag Ag Ag Ag Mn Ag Ag Ag Mn, ×4, 36.32, +30.4
Ag Ag Ag Ag Ag Ag Mn Mn Mn Ag Ag Mn, ×4, 36.33, +29.9
Mn Ag Ag Mn Mn Ag Ag Ag Ag Ag Ag Mn, ×4, 36.47, +42.7, left the framework
Ag Mn Ag Ag Ag Ag Mn Mn Ag Mn Ag Ag, ×4, 36.23, +11.7
Ag Mn Ag Ag Mn Ag Ag Mn Ag Mn Ag Ag, ×4, 36.48, +27.5
Ag Mn Ag Ag Ag Ag Ag Mn Mn Ag Ag Mn, ×4, 36.30, +34.6
Ag Ag Mn Mn Ag Ag Mn Ag Ag Mn Ag Ag, ×4, 37.04, +36.5, left the framework
Mn Ag Mn Ag Ag Ag Ag Ag Mn Mn Ag Ag, ×4, 36.92, +39.2
Ag Ag Mn Ag Ag Mn Ag Mn Mn Ag Ag Ag, ×4, 36.50, +45.3
Mn Ag Mn Ag Mn Ag Ag Ag Ag Ag Ag Mn, ×4, 36.56, +48.1
Ag Ag Ag Ag Mn Ag Mn Ag Mn Ag Ag Mn, ×4, 36.56, +48.5
Mn Ag Mn Mn Ag Mn Ag Ag Ag Ag Ag Ag, ×4, 36.87, +40.5, left the framework
Ag Mn Ag Ag Ag Ag Mn Ag Mn Ag Ag Mn, ×4, 36.36, +30.0
Mn Mn Mn Ag Ag Ag Ag Ag Ag Ag Ag Mn, ×4, 36.36, +30.8
Ag Mn Ag Ag Mn Ag Mn Ag Ag Ag Mn Ag, ×4, 35.64, +33.4
Ag Mn Mn Ag Mn Ag Ag Mn Ag Ag Ag Ag, ×4, 36.34, +30.0
Ag Mn Mn Ag Ag Ag Mn Mn Ag Ag Ag Ag, ×4, 36.20, +11.2
Ag Ag Mn Ag Mn Ag Mn Mn Ag Ag Ag Ag, ×4, 36.30, +30.1
Mn Ag Ag Ag Mn Ag Mn Ag Ag Ag Ag Mn, ×4, 36.05, +20.0, left the framework
Mn Mn Ag Mn Ag Mn Ag Ag Ag Ag Ag Ag, ×4, 36.26, +29.2
Ag Mn Ag Mn Ag Ag Ag Mn Ag Mn Ag Ag, ×2, 36.55, +27.7
Ag Ag Ag Mn Ag Ag Ag Mn Mn Ag Ag Mn, ×4, 36.82, +44.1, left the framework
Ag Mn Mn Ag Ag Ag Mn Ag Ag Mn Ag Ag, ×4, 36.60, +23.9, left the framework
Ag Ag Ag Mn Mn Ag Ag Mn Ag Mn Ag Ag, ×4, 36.67, +43.3
Mn Mn Ag Ag Ag Ag Mn Ag Ag Ag Ag Mn, ×4, 35.76, +17.2
Mn Mn Ag Ag Mn Ag Ag Ag Ag Ag Ag Mn, ×4, 36.07, +30.0, left the framework
Ag Mn Mn Ag Mn Ag Ag Ag Ag Mn Ag Ag, ×4, 36.87, +41.5, left the framework
Ag Ag Mn Ag Ag Mn Mn Ag Ag Ag Ag Mn, ×4, 36.74, +48.8
Ag Mn Mn Mn Mn Ag Ag Ag Ag Ag Ag Ag, ×4, 36.75, +40.0, left the framework
Ag Ag Ag Ag Ag Ag Ag Mn Mn Mn Ag Mn, ×4, 36.76, +41.6, left the framework
Ag Ag Mn Ag Mn Mn Ag Ag Ag Ag Ag Mn, ×4, 37.86, +44.2, left the framework
Ag Mn Ag Ag Ag Ag Mn Mn Mn Ag Ag Ag, ×4, 36.24, +11.5
Ag Mn Ag Ag Mn Ag Ag Mn Mn Ag Ag Ag, ×4, 36.34, +30.2
Ag Mn Ag Ag Ag Ag Ag Mn Ag Mn Ag Mn, ×4, 36.43, +33.9
Mn Ag Ag Ag Mn Ag Mn Ag Ag Ag Mn Ag, ×2, 36.49, +39.6, left the framework
Mn Ag Mn Ag Mn Ag Ag Mn Ag Ag Ag Ag, ×4, 36.30, +30.3
Mn Ag Ag Ag Mn Mn Ag Ag Ag Ag Ag Mn, ×4, 36.05, +40.2, left the framework
Mn Ag Ag Ag Ag Mn Mn Ag Ag Ag Ag Mn, ×2, 36.12, +27.1, left the framework
Ag Ag Ag Ag Ag Mn Ag Mn Ag Mn Mn Ag, ×4, 36.59, +48.6
Ag Ag Mn Ag Ag Ag Mn Ag Mn Mn Ag Ag, ×4, 36.92, +40.8, left the framework
Ag Mn Ag Mn Ag Ag Ag Mn Ag Ag Ag Mn, ×4, 36.43, +33.6
Ag Ag Mn Ag Mn Ag Mn Ag Ag Ag Ag Mn, ×4, 36.50, +47.9
Mn Ag Ag Ag Mn Ag Ag Ag Mn Ag Ag Mn, ×4, 36.53, +48.2
Ag Ag Ag Mn Ag Mn Ag Mn Ag Ag Mn Ag, ×4, 36.60, +48.6
Mn Mn Ag Ag Ag Ag Ag Ag Mn Ag Ag Mn, ×4, 36.32, +30.3
Ag Mn Mn Ag Ag Ag Mn Ag Ag Ag Ag Mn, ×4, 36.27, +29.7
Mn Ag Ag Mn Ag Mn Ag Ag Mn Ag Ag Ag, ×4, 36.76, +39.4, left the framework
Mn Mn Ag Ag Ag Ag Mn Mn Ag Ag Ag Ag, P21, ×1, 35.57, 0.0
Ag Mn Mn Ag Ag Ag Ag Mn Mn Ag Ag Ag, ×2, 36.35, +28.9
Ag Ag Mn Ag Ag Ag Ag Mn Ag Mn Ag Mn, ×4, 36.82, +41.7, left the framework
Ag Ag Mn Ag Mn Ag Ag Mn Mn Ag Ag Ag, ×4, 36.71, +47.7, left the framework
Ag Ag Mn Ag Ag Ag Mn Mn Mn Ag Ag Ag, ×4, 36.59, +26.2
Mn Ag Ag Ag Mn Ag Mn Mn Ag Ag Ag Ag, ×4, 35.79, +18.8
Ag Mn Ag Mn Ag Ag Ag Ag Ag Mn Ag Mn, ×4, 36.86, +49.8
Ag Ag Ag Ag Mn Ag Ag Ag Ag Mn Mn Mn, ×4, 37.90, +44.5, left the framework
Ag Mn Ag Mn Mn Ag Ag Ag Mn Ag Ag Ag, ×4, 36.85, +39.7, left the framework
Ag Mn Ag Mn Ag Mn Mn Ag Ag Ag Ag Ag, ×4, 36.32, +29.7
Ag Mn Ag Ag Mn Ag Ag Ag Mn Mn Ag Ag, ×4, 36.91, +41.3, left the framework
Ag Mn Ag Ag Mn Ag Mn Ag Ag Ag Ag Mn, ×4, 36.17, +34.9
Ag Mn Ag Ag Ag Ag Mn Ag Mn Mn Ag Ag, ×4, 36.50, +29.6
Ag Ag Mn Mn Ag Ag Ag Mn Ag Ag Ag Mn, ×4, 36.88, +44.5, left the framework

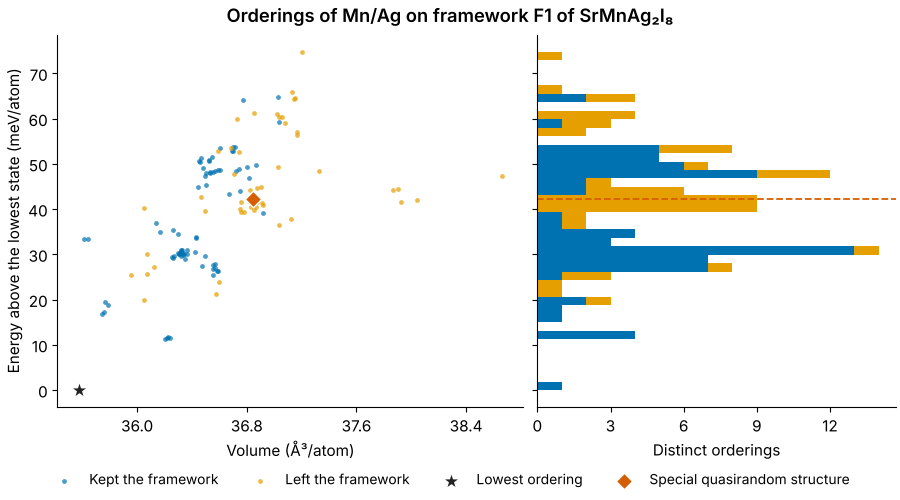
The 129 distinct orderings of Mn/Ag in the 48-atom cell of framework F1 lie from 0.0 to +74.8 meV/atom once relaxed. The special quasirandom structure lies at +42.2. The mean over all arrangements is +40.1. In 51 the atoms left the framework.
